# The electronic structure of BaSrV3PbO9, state by state (part 2 of 2)

The nominal charges in BaSrV3PbO9 are Ba +2, Sr +2, V +4, Pb +2 and O -2. A search with a learned interatomic potential found its low states, of which a few were chosen to stand for the rest. The states were relaxed in DFT (VASP 6.6.1, r²SCAN+rVV10, PAW, a cutoff of 600 eV, no spin-orbit coupling and no U), keeping their symmetry. They were picked by the potential's energies, as the lowest states of the close polymorphs and of some unlike ones, with samples of the orderings, so some low states are left out. The relaxations used a coarser k-mesh than the final energies and bands. Spins started parallel, so other magnetic orders weren't tried here. A structure is given by its space group, its conventional cell in Å and degrees, and one atom of each site, with its Wyckoff position and fractional coordinates. Wave vectors and meshes refer to the primitive cell that was calculated, which isn't always the one printed. An atom's neighbours are those within 1.2 times the distance of its nearest, with each distance scaled by the two atoms' covalent radii, and any within the sum of those radii.

F1-848, an ordering of polymorph F1, has 60 atoms in the cell that was calculated.
Its relaxation, from the learned potential's structure, with the volume in Å³/atom, the pressure in GPa, the largest force in eV/Å and the energy in meV/atom above the last step's:
11.529 +1.38 0.296 +0.75
11.529 +1.38 0.296 +0.75
11.590 +0.69 0.789 +3.79
11.664 -0.83 0.237 +0.97
11.636 -0.44 0.126 +0.31
11.614 -0.10 0.084 +0.21
11.606 0.00 0.013 +0.18
11.606 +0.40 0.214 +0.32
11.612 +0.70 0.693 +3.54
11.606 +0.07 0.014 +0.18
11.610 -0.03 0.063 +0.19
11.617 +0.20 0.222 +0.56
11.614 +0.24 0.180 +0.34
11.614 -0.08 0.080 +0.19
11.612 +0.46 0.879 +5.15
11.609 +0.03 0.097 +0.29
11.610 0.00 0.017 +0.17
11.610 +0.32 0.237 +0.34
11.613 +0.67 0.642 +3.18
11.610 +0.29 0.219 +0.47
11.613 +0.61 0.618 +2.74
11.640 +0.14 0.593 +2.84
11.640 -0.17 0.128 +0.19
11.643 -0.12 0.151 +0.27
11.630 0.00 0.036 +0.03
11.631 +0.01 0.022 0.00
Relaxed:
P4mm; a 5.487, b 5.487, c 23.181, α 90.0, β 90.0, γ 90.0
Ba 1a 0.000 0.000 0.249
Ba 1b 0.500 0.500 0.416
Ba 1b 0.500 0.500 0.585
Ba 1b 0.500 0.500 0.754
Sr 1b 0.500 0.500 0.083
Sr 1b 0.500 0.500 0.919
Sr 1b 0.500 0.500 0.249
Sr 1a 0.000 0.000 0.919
V 2c 0.500 0.000 0.165
V 2c 0.500 0.000 0.332
V 2c 0.500 0.000 0.500
V 2c 0.500 0.000 0.669
V 2c 0.500 0.000 0.837
V 2c 0.500 0.000 0.001
Pb 1a 0.000 0.000 0.418
Pb 1a 0.000 0.000 0.585
Pb 1a 0.000 0.000 0.752
Pb 1a 0.000 0.000 0.082
O 4d 0.746 0.254 0.165
O 2c 0.500 0.000 0.083
O 4d 0.748 0.252 0.331
O 2c 0.500 0.000 0.248
O 4d 0.753 0.247 0.500
O 2c 0.500 0.000 0.416
O 4d 0.753 0.247 0.669
O 2c 0.500 0.000 0.585
O 4d 0.751 0.249 0.839
O 2c 0.500 0.000 0.754
O 4d 0.749 0.251 0.000
O 2c 0.500 0.000 0.919
Ba has 12 O at 2.74–2.77 Å; Sr has 12 O at 2.68–2.74 Å; V has 6 O at 1.88–1.97 Å; Pb has 12 O at 2.71–2.80 Å.
By those neighbours, the Ba polyhedra share corners and faces with one another and form sheets; the Sr polyhedra share corners and faces with one another and form sheets; the V polyhedra share corners with one another and form a three-dimensional network; the Pb polyhedra share corners and faces with one another and form sheets. All the bonds between cations and anions together form a three-dimensional network.

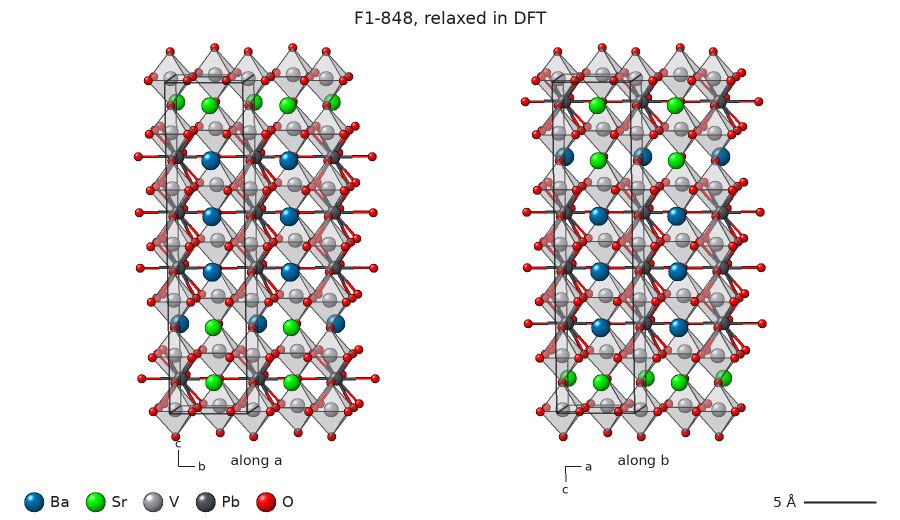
F1-848, relaxed in DFT, seen along a (left) and along b (right), with its conventional cell outlined. Polyhedra are drawn round V, and the bonds of Ba and Sr are left out.

Volume 11.63 Å³/atom. Energy +1.6 meV/atom above DFT's lowest, where the learned potential had +5.2 above its own lowest of these.
On the final k-mesh, 6×6×2, the largest force is 0.023 eV/Å.
It is a metal, with 0.299 states per eV and atom at the Fermi level (0.294 up and 0.004 down), whose weight in the atoms' spheres is 78% V d and 20% O p.
The net moment's size is 12.00 μB for the 60 atoms, with O -0.06 to -0.01 and V 0.90 to 1.09 in the atoms' spheres.
The relaxation and the bands in r²SCAN+rVV10 took 18416 s on 60 CPU cores (Intel(R) Xeon(R) Processor), not counting earlier runs of it.
The density of states per eV and atom, smeared by 0.1 eV, against the energy in eV from the Fermi level. An orbital's share counts only what lies in the atoms' spheres. Energies with no states are left out. Columns: total, O p, V d, Pb p, up, down.
-7.2: 0.04 0.02 0.00 0.00 0.03 0.01
-7.0: 0.23 0.13 0.02 0.00 0.16 0.08
-6.8: 0.51 0.28 0.07 0.00 0.28 0.23
-6.6: 0.65 0.34 0.10 0.00 0.35 0.29
-6.4: 0.78 0.40 0.13 0.01 0.41 0.37
-6.2: 0.90 0.46 0.15 0.01 0.46 0.44
-6.0: 0.79 0.41 0.11 0.01 0.37 0.42
-5.8: 0.74 0.39 0.09 0.01 0.37 0.37
-5.6: 0.83 0.45 0.10 0.01 0.43 0.41
-5.4: 0.91 0.50 0.09 0.01 0.47 0.44
-5.2: 0.95 0.53 0.08 0.00 0.47 0.48
-5.0: 0.82 0.46 0.07 0.00 0.40 0.42
-4.8: 0.65 0.36 0.06 0.00 0.32 0.33
-4.6: 0.54 0.29 0.06 0.00 0.26 0.27
-4.4: 0.55 0.30 0.06 0.00 0.29 0.27
-4.2: 0.55 0.31 0.05 0.00 0.23 0.32
-4.0: 0.49 0.30 0.04 0.00 0.21 0.28
-3.8: 0.52 0.32 0.03 0.00 0.24 0.28
-3.6: 0.61 0.39 0.03 0.00 0.30 0.31
-3.4: 0.80 0.53 0.03 0.00 0.38 0.42
-3.2: 1.03 0.71 0.04 0.00 0.50 0.53
-3.0: 1.06 0.74 0.04 0.00 0.52 0.54
-2.8: 0.91 0.64 0.03 0.00 0.46 0.45
-2.6: 0.79 0.56 0.02 0.00 0.40 0.40
-2.4: 0.65 0.46 0.01 0.00 0.31 0.34
-2.2: 0.50 0.37 0.01 0.00 0.26 0.24
-2.0: 0.16 0.12 0.00 0.00 0.10 0.06
-1.8: 0.02 0.01 0.00 0.00 0.01 0.01
-1.6: 0.01 0.00 0.01 0.00 0.01 0.00
-1.4: 0.03 0.00 0.02 0.00 0.03 0.00
-1.2: 0.09 0.01 0.06 0.00 0.09 0.00
-1.0: 0.08 0.01 0.06 0.00 0.08 0.00
-0.8: 0.15 0.02 0.10 0.00 0.15 0.00
-0.6: 0.12 0.02 0.08 0.00 0.12 0.00
-0.4: 0.20 0.03 0.14 0.00 0.20 0.00
-0.2: 0.24 0.04 0.16 0.00 0.24 0.00
0.0: 0.28 0.05 0.19 0.00 0.28 0.00
0.2: 0.45 0.08 0.31 0.00 0.43 0.02
0.4: 0.72 0.12 0.50 0.00 0.62 0.09
0.6: 0.60 0.09 0.43 0.00 0.49 0.11
0.8: 0.40 0.05 0.29 0.00 0.24 0.16
1.0: 0.18 0.02 0.13 0.00 0.04 0.14
1.2: 0.28 0.03 0.21 0.00 0.02 0.26
1.4: 0.25 0.02 0.19 0.00 0.05 0.20
1.6: 0.49 0.05 0.37 0.00 0.11 0.38
1.8: 0.60 0.07 0.46 0.00 0.08 0.52
2.0: 0.75 0.08 0.57 0.00 0.10 0.65
2.2: 0.59 0.05 0.46 0.00 0.13 0.46
2.4: 0.39 0.04 0.30 0.00 0.13 0.26
2.6: 0.23 0.02 0.18 0.00 0.10 0.13
2.8: 0.20 0.02 0.15 0.00 0.06 0.14
3.0: 0.24 0.03 0.18 0.00 0.09 0.15
3.2: 0.16 0.02 0.11 0.00 0.10 0.06
3.4: 0.17 0.03 0.10 0.01 0.07 0.10
3.6: 0.29 0.05 0.17 0.02 0.16 0.14
3.8: 0.28 0.04 0.10 0.05 0.15 0.12
4.0: 0.44 0.08 0.16 0.09 0.23 0.22
4.2: 0.48 0.09 0.12 0.12 0.22 0.26
4.4: 0.52 0.10 0.15 0.11 0.26 0.26
4.6: 0.46 0.10 0.15 0.09 0.24 0.22
4.8: 0.37 0.08 0.10 0.07 0.18 0.20
5.0: 0.45 0.10 0.16 0.07 0.19 0.25
5.2: 0.37 0.08 0.11 0.08 0.20 0.17
5.4: 0.27 0.06 0.10 0.03 0.12 0.15
5.6: 0.26 0.05 0.08 0.02 0.10 0.16
5.8: 0.21 0.04 0.05 0.01 0.07 0.14

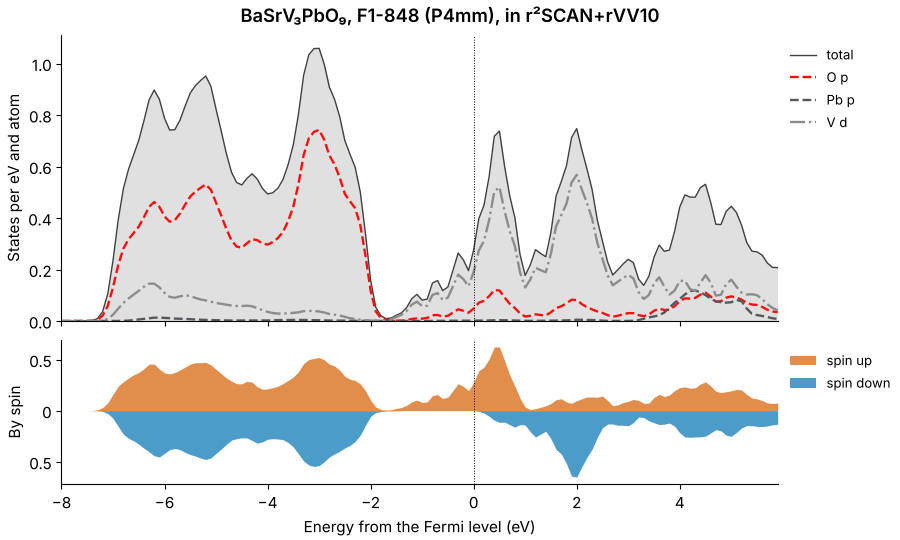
Density of states of F1-848, smeared by 0.1 eV. It is a metal. No bands along a path were calculated for this cell of 60 atoms.

F1-876, an ordering of polymorph F1, has 60 atoms in the cell that was calculated.
Its relaxation, from the learned potential's structure, with the volume in Å³/atom, the pressure in GPa, the largest force in eV/Å and the energy in meV/atom above the last step's:
11.529 +1.70 0.098 +0.83
11.529 +1.70 0.098 +0.83
11.624 +0.23 0.272 +0.52
11.767 -1.63 0.719 +5.24
11.697 -1.11 0.264 +1.17
11.627 -0.05 0.065 +0.05
11.627 +0.01 0.029 0.00
Relaxed:
P4mm; a 5.490, b 5.490, c 23.148, α 90.0, β 90.0, γ 90.0
Ba 1a 0.000 0.000 0.084
Ba 1b 0.500 0.500 0.085
Ba 1b 0.500 0.500 0.915
Ba 1b 0.500 0.500 0.748
Sr 1a 0.000 0.000 0.252
Sr 1a 0.000 0.000 0.915
Sr 1a 0.000 0.000 0.749
Sr 1a 0.000 0.000 0.417
V 2c 0.000 0.500 0.170
V 2c 0.000 0.500 0.999
V 2c 0.000 0.500 0.832
V 2c 0.000 0.500 0.665
V 2c 0.000 0.500 0.499
V 2c 0.000 0.500 0.334
Pb 1a 0.000 0.000 0.583
Pb 1b 0.500 0.500 0.252
Pb 1b 0.500 0.500 0.581
Pb 1b 0.500 0.500 0.416
O 4d 0.751 0.751 0.171
O 2c 0.000 0.500 0.252
O 4d 0.752 0.752 0.998
O 2c 0.000 0.500 0.085
O 4d 0.755 0.755 0.832
O 2c 0.000 0.500 0.915
O 4d 0.753 0.753 0.665
O 2c 0.000 0.500 0.748
O 4d 0.751 0.751 0.498
O 2c 0.000 0.500 0.582
O 4d 0.752 0.752 0.334
O 2c 0.000 0.500 0.416
Ba has 12 O at 2.74–2.80 Å; Sr has 12 O at 2.70–2.74 Å; V has 6 O at 1.90–1.99 Å; Pb has 12 O at 2.69–2.76 Å.
By those neighbours, the Ba polyhedra share corners and faces with one another and form sheets; the Sr polyhedra share corners and faces with one another and form sheets; the V polyhedra share corners with one another and form a three-dimensional network; the Pb polyhedra share corners and faces with one another and form sheets. All the bonds between cations and anions together form a three-dimensional network.

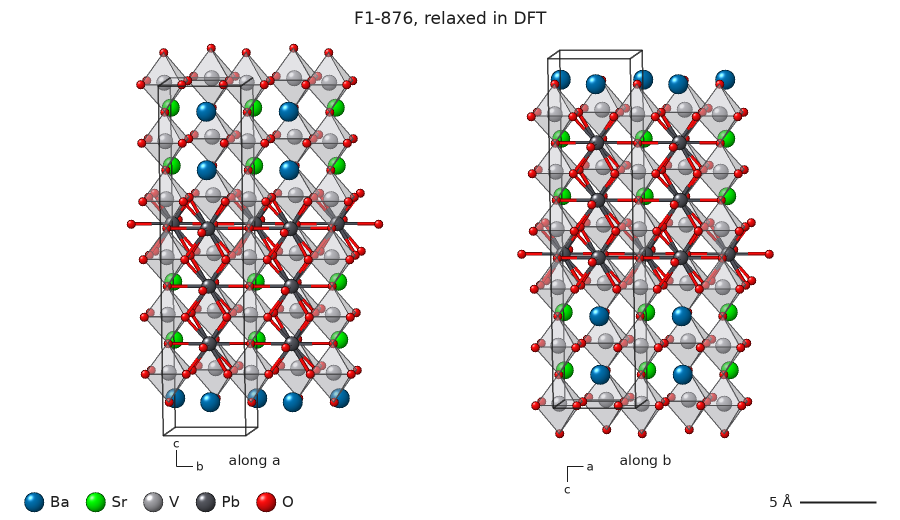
F1-876, relaxed in DFT, seen along a (left) and along b (right), with its conventional cell outlined. Polyhedra are drawn round V, and the bonds of Ba and Sr are left out.

Volume 11.63 Å³/atom. Energy +2.4 meV/atom above DFT's lowest, where the learned potential had +5.3 above its own lowest of these.
On the final k-mesh, 6×6×2, the largest force is 0.048 eV/Å.
It is a metal, with 0.298 states per eV and atom at the Fermi level (0.294 up and 0.004 down), whose weight in the atoms' spheres is 78% V d and 20% O p.
The net moment's size is 12.00 μB for the 60 atoms, with O -0.05 to -0.01 and V 0.90 to 1.02 in the atoms' spheres.
The relaxation and the bands in r²SCAN+rVV10 took 212.25 CPU core-hours.
The density of states per eV and atom, smeared by 0.1 eV, against the energy in eV from the Fermi level. An orbital's share counts only what lies in the atoms' spheres. Energies with no states are left out. Columns: total, O p, V d, Pb p, up, down.
-7.2: 0.04 0.02 0.00 0.00 0.03 0.01
-7.0: 0.25 0.14 0.03 0.00 0.18 0.08
-6.8: 0.56 0.30 0.07 0.00 0.31 0.25
-6.6: 0.70 0.37 0.11 0.01 0.37 0.33
-6.4: 0.79 0.41 0.14 0.01 0.41 0.38
-6.2: 0.77 0.40 0.13 0.01 0.36 0.40
-6.0: 0.70 0.36 0.10 0.01 0.34 0.35
-5.8: 0.77 0.41 0.09 0.01 0.40 0.37
-5.6: 0.84 0.46 0.10 0.01 0.42 0.42
-5.4: 0.85 0.47 0.08 0.01 0.44 0.41
-5.2: 0.97 0.54 0.08 0.00 0.50 0.47
-5.0: 0.90 0.50 0.08 0.00 0.45 0.45
-4.8: 0.70 0.38 0.07 0.00 0.34 0.36
-4.6: 0.56 0.30 0.06 0.00 0.27 0.29
-4.4: 0.56 0.31 0.06 0.00 0.26 0.30
-4.2: 0.52 0.30 0.05 0.00 0.23 0.29
-4.0: 0.49 0.29 0.04 0.00 0.22 0.27
-3.8: 0.49 0.31 0.03 0.00 0.23 0.26
-3.6: 0.60 0.38 0.03 0.00 0.29 0.31
-3.4: 0.75 0.50 0.03 0.00 0.36 0.40
-3.2: 1.08 0.74 0.04 0.00 0.51 0.56
-3.0: 1.11 0.78 0.04 0.00 0.54 0.56
-2.8: 0.91 0.64 0.03 0.00 0.46 0.45
-2.6: 0.77 0.54 0.02 0.00 0.39 0.38
-2.4: 0.61 0.44 0.01 0.00 0.30 0.32
-2.2: 0.53 0.39 0.01 0.00 0.27 0.26
-2.0: 0.17 0.13 0.00 0.00 0.11 0.06
-1.8: 0.02 0.01 0.00 0.00 0.01 0.01
-1.6: 0.01 0.00 0.01 0.00 0.01 0.00
-1.4: 0.03 0.00 0.02 0.00 0.03 0.00
-1.2: 0.09 0.01 0.06 0.00 0.09 0.00
-1.0: 0.08 0.01 0.06 0.00 0.08 0.00
-0.8: 0.14 0.02 0.10 0.00 0.14 0.00
-0.6: 0.12 0.02 0.08 0.00 0.12 0.00
-0.4: 0.20 0.03 0.13 0.00 0.20 0.00
-0.2: 0.24 0.04 0.16 0.00 0.24 0.00
0.0: 0.28 0.05 0.19 0.00 0.27 0.00
0.2: 0.46 0.08 0.32 0.00 0.44 0.02
0.4: 0.73 0.12 0.52 0.00 0.64 0.10
0.6: 0.57 0.09 0.41 0.00 0.46 0.11
0.8: 0.39 0.05 0.28 0.00 0.23 0.16
1.0: 0.19 0.02 0.14 0.00 0.06 0.13
1.2: 0.29 0.03 0.21 0.00 0.02 0.27
1.4: 0.24 0.02 0.18 0.00 0.05 0.19
1.6: 0.49 0.05 0.37 0.00 0.11 0.39
1.8: 0.61 0.07 0.46 0.00 0.08 0.53
2.0: 0.73 0.08 0.55 0.00 0.10 0.63
2.2: 0.59 0.05 0.46 0.00 0.13 0.46
2.4: 0.39 0.04 0.30 0.00 0.13 0.26
2.6: 0.24 0.02 0.18 0.00 0.10 0.14
2.8: 0.21 0.02 0.15 0.00 0.06 0.15
3.0: 0.26 0.03 0.18 0.01 0.10 0.15
3.2: 0.19 0.03 0.11 0.01 0.11 0.08
3.4: 0.19 0.03 0.10 0.02 0.08 0.11
3.6: 0.31 0.05 0.17 0.03 0.17 0.14
3.8: 0.27 0.04 0.10 0.05 0.14 0.12
4.0: 0.32 0.06 0.15 0.04 0.16 0.16
4.2: 0.38 0.07 0.12 0.08 0.18 0.21
4.4: 0.41 0.08 0.15 0.07 0.21 0.20
4.6: 0.46 0.09 0.15 0.09 0.24 0.22
4.8: 0.35 0.07 0.10 0.07 0.16 0.19
5.0: 0.52 0.11 0.16 0.10 0.23 0.28
5.2: 0.39 0.08 0.11 0.07 0.21 0.18
5.4: 0.42 0.09 0.11 0.09 0.20 0.22
5.6: 0.30 0.06 0.08 0.05 0.12 0.18
5.8: 0.24 0.04 0.05 0.03 0.08 0.15

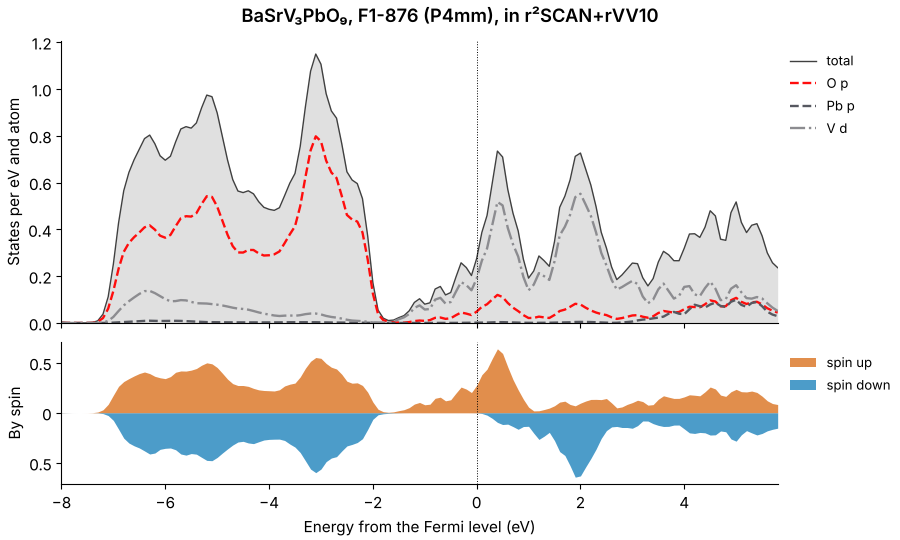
Density of states of F1-876, smeared by 0.1 eV. It is a metal. No bands along a path were calculated for this cell of 60 atoms.

F1-SQS, a special quasirandom structure of polymorph F1, has 60 atoms in the cell that was calculated.
Its relaxation, from the learned potential's structure, with the volume in Å³/atom, the pressure in GPa, the largest force in eV/Å and the energy in meV/atom above the last step's:
11.527 +1.72 0.108 +0.76
11.527 +1.73 0.111 +0.76
11.624 +0.12 0.135 +0.18
11.697 -1.07 0.308 +1.07
11.635 -0.15 0.121 +0.09
11.627 -0.02 0.142 +0.20
11.626 +0.05 0.015 0.00
Relaxed:
P4mm; a 5.488, b 5.488, c 23.161, α 90.0, β 90.0, γ 90.0
Ba 1a 0.000 0.000 0.252
Ba 1a 0.000 0.000 0.750
Ba 1a 0.000 0.000 0.084
Ba 1b 0.500 0.500 0.750
Sr 1a 0.000 0.000 0.583
Sr 1b 0.500 0.500 0.251
Sr 1b 0.500 0.500 0.583
Sr 1a 0.000 0.000 0.917
V 2c 0.500 0.000 0.168
V 2c 0.500 0.000 0.335
V 2c 0.500 0.000 0.501
V 2c 0.500 0.000 0.665
V 2c 0.500 0.000 0.836
V 2c 0.500 0.000 0.000
Pb 1b 0.500 0.500 0.085
Pb 1a 0.000 0.000 0.419
Pb 1b 0.500 0.500 0.919
Pb 1b 0.500 0.500 0.417
O 4d 0.746 0.254 0.168
O 2c 0.500 0.000 0.084
O 4d 0.747 0.253 0.335
O 2c 0.500 0.000 0.252
O 4d 0.750 0.250 0.502
O 2c 0.500 0.000 0.419
O 4d 0.750 0.250 0.663
O 2c 0.500 0.000 0.582
O 4d 0.751 0.249 0.836
O 2c 0.500 0.000 0.750
O 4d 0.750 0.250 0.999
O 2c 0.500 0.000 0.918
Ba has 12 O at 2.74–2.80 Å; Sr has 12 O at 2.69–2.74 Å; V has 6 O at 1.88–1.98 Å; Pb has 12 O at 2.69–2.78 Å.
By those neighbours, the Ba polyhedra share corners and faces with one another and form sheets; the Sr polyhedra share corners and faces with one another and form sheets; the V polyhedra share corners with one another and form a three-dimensional network; the Pb polyhedra share corners and faces with one another and form sheets. All the bonds between cations and anions together form a three-dimensional network.

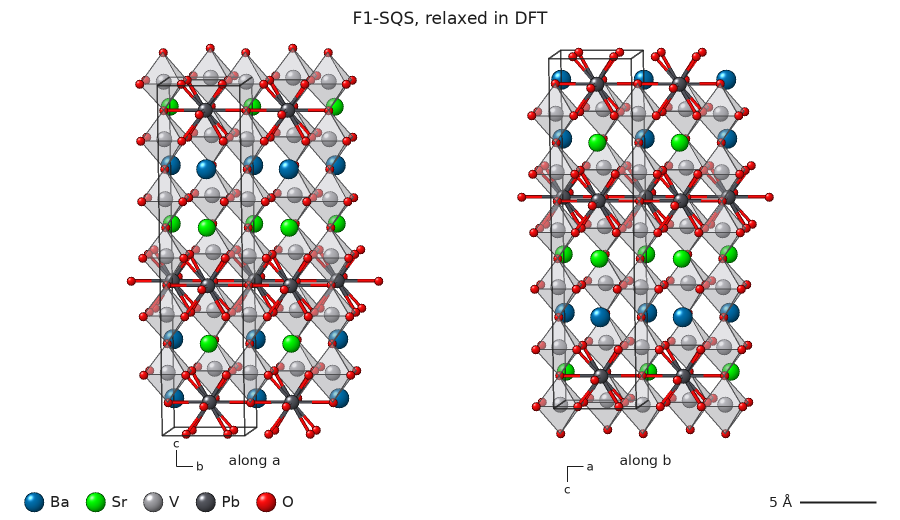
F1-SQS, relaxed in DFT, seen along a (left) and along b (right), with its conventional cell outlined. Polyhedra are drawn round V, and the bonds of Ba and Sr are left out.

Volume 11.63 Å³/atom. Energy +1.5 meV/atom above DFT's lowest, where the learned potential had +4.6 above its own lowest of these.
On the final k-mesh, 6×6×2, the largest force is 0.024 eV/Å.
It is a metal, with 0.298 states per eV and atom at the Fermi level (0.294 up and 0.004 down), whose weight in the atoms' spheres is 78% V d and 20% O p.
The net moment's size is 12.00 μB for the 60 atoms, with O -0.05 to -0.01 and V 0.91 to 1.05 in the atoms' spheres.
The relaxation and the bands in r²SCAN+rVV10 took 10084 s on 60 CPU cores (Intel(R) Xeon(R) Processor), not counting earlier runs of it.
The density of states per eV and atom, smeared by 0.1 eV, against the energy in eV from the Fermi level. An orbital's share counts only what lies in the atoms' spheres. Energies with no states are left out. Columns: total, O p, V d, Pb p, up, down.
-7.2: 0.03 0.02 0.00 0.00 0.03 0.01
-7.0: 0.23 0.12 0.02 0.00 0.16 0.07
-6.8: 0.58 0.31 0.08 0.00 0.34 0.25
-6.6: 0.69 0.36 0.11 0.01 0.34 0.34
-6.4: 0.77 0.40 0.14 0.01 0.42 0.35
-6.2: 0.85 0.44 0.14 0.01 0.41 0.43
-6.0: 0.75 0.39 0.10 0.01 0.35 0.40
-5.8: 0.73 0.39 0.09 0.01 0.38 0.35
-5.6: 0.83 0.45 0.10 0.01 0.43 0.41
-5.4: 0.89 0.49 0.09 0.01 0.46 0.43
-5.2: 0.95 0.53 0.08 0.00 0.48 0.47
-5.0: 0.87 0.49 0.07 0.00 0.43 0.44
-4.8: 0.64 0.35 0.06 0.00 0.30 0.33
-4.6: 0.54 0.29 0.06 0.00 0.27 0.26
-4.4: 0.57 0.32 0.06 0.00 0.28 0.30
-4.2: 0.55 0.31 0.05 0.00 0.24 0.31
-4.0: 0.49 0.29 0.04 0.00 0.22 0.27
-3.8: 0.50 0.31 0.03 0.00 0.23 0.27
-3.6: 0.59 0.38 0.03 0.00 0.28 0.31
-3.4: 0.81 0.53 0.03 0.00 0.39 0.42
-3.2: 1.07 0.73 0.04 0.00 0.52 0.55
-3.0: 1.08 0.76 0.04 0.00 0.52 0.55
-2.8: 0.90 0.64 0.02 0.00 0.45 0.45
-2.6: 0.74 0.52 0.02 0.00 0.38 0.36
-2.4: 0.64 0.45 0.01 0.00 0.31 0.33
-2.2: 0.54 0.40 0.01 0.00 0.28 0.27
-2.0: 0.17 0.12 0.00 0.00 0.11 0.06
-1.8: 0.02 0.01 0.00 0.00 0.01 0.01
-1.6: 0.01 0.00 0.01 0.00 0.01 0.00
-1.4: 0.03 0.00 0.02 0.00 0.03 0.00
-1.2: 0.09 0.01 0.06 0.00 0.09 0.00
-1.0: 0.08 0.01 0.06 0.00 0.08 0.00
-0.8: 0.15 0.02 0.10 0.00 0.15 0.00
-0.6: 0.12 0.02 0.08 0.00 0.12 0.00
-0.4: 0.20 0.03 0.13 0.00 0.20 0.00
-0.2: 0.23 0.04 0.16 0.00 0.23 0.00
0.0: 0.28 0.05 0.19 0.00 0.28 0.00
0.2: 0.46 0.08 0.32 0.00 0.43 0.02
0.4: 0.73 0.12 0.51 0.00 0.63 0.10
0.6: 0.58 0.09 0.41 0.00 0.47 0.11
0.8: 0.40 0.05 0.29 0.00 0.24 0.17
1.0: 0.18 0.02 0.14 0.00 0.05 0.14
1.2: 0.28 0.03 0.21 0.00 0.02 0.26
1.4: 0.24 0.02 0.18 0.00 0.05 0.20
1.6: 0.50 0.05 0.38 0.00 0.11 0.39
1.8: 0.61 0.07 0.46 0.00 0.08 0.52
2.0: 0.73 0.08 0.56 0.00 0.10 0.64
2.2: 0.58 0.05 0.45 0.00 0.13 0.45
2.4: 0.40 0.04 0.31 0.00 0.13 0.26
2.6: 0.24 0.02 0.18 0.00 0.10 0.14
2.8: 0.20 0.02 0.15 0.00 0.06 0.14
3.0: 0.25 0.03 0.18 0.00 0.10 0.15
3.2: 0.17 0.02 0.11 0.01 0.10 0.07
3.4: 0.19 0.03 0.10 0.02 0.09 0.11
3.6: 0.30 0.05 0.16 0.03 0.16 0.15
3.8: 0.24 0.04 0.10 0.04 0.14 0.10
4.0: 0.40 0.07 0.15 0.07 0.20 0.20
4.2: 0.37 0.07 0.12 0.07 0.17 0.20
4.4: 0.46 0.09 0.15 0.08 0.23 0.23
4.6: 0.47 0.09 0.15 0.09 0.25 0.22
4.8: 0.36 0.07 0.10 0.07 0.17 0.19
5.0: 0.54 0.11 0.16 0.11 0.25 0.30
5.2: 0.44 0.09 0.11 0.10 0.23 0.21
5.4: 0.34 0.07 0.12 0.05 0.16 0.18
5.6: 0.27 0.06 0.09 0.03 0.10 0.17
5.8: 0.23 0.04 0.06 0.02 0.07 0.15

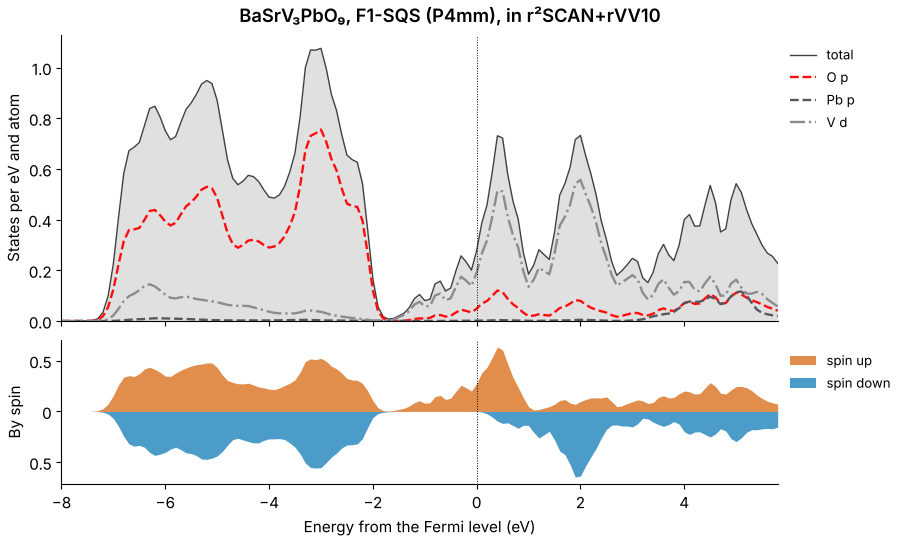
Density of states of F1-SQS, smeared by 0.1 eV. It is a metal. No bands along a path were calculated for this cell of 60 atoms.

S1, an ordered state of polymorph F1, has 60 atoms in the cell that was calculated.
The relaxation didn't finish. Its last structure:
Cm; a 46.659, b 7.730, c 3.881, α 90.0, β 90.0, γ 90.0
Ba 4b 0.458 0.749 0.989
Ba 4b 0.125 0.250 0.988
Sr 4b 0.374 0.750 0.989
Sr 4b 0.041 0.247 0.989
V 2a 0.334 0.000 0.492
V 2a 0.415 0.000 0.488
V 2a 0.000 0.500 0.489
V 2a 0.082 0.500 0.489
V 2a 0.168 0.500 0.486
V 2a 0.251 0.000 0.476
V 2a 0.333 0.500 0.486
V 2a 0.415 0.500 0.489
V 2a 0.001 0.000 0.489
V 2a 0.083 0.000 0.488
V 2a 0.167 0.000 0.487
V 2a 0.251 0.500 0.489
Pb 4b 0.292 0.753 0.981
Pb 4b 0.209 0.245 0.978
O 4b 0.334 0.753 0.490
O 2a 0.292 0.000 0.489
O 2a 0.334 0.000 0.989
O 4b 0.415 0.753 0.489
O 2a 0.374 0.000 0.488
O 2a 0.415 0.000 0.988
O 4b 0.001 0.245 0.489
O 2a 0.459 0.000 0.489
O 2a 0.001 0.500 0.989
O 4b 0.082 0.248 0.489
O 2a 0.042 0.500 0.488
O 2a 0.082 0.500 0.988
O 4b 0.168 0.247 0.488
O 2a 0.125 0.500 0.489
O 2a 0.168 0.500 0.989
O 4b 0.251 0.752 0.489
O 2a 0.209 0.500 0.491
O 2a 0.251 0.000 0.990
O 2a 0.293 0.500 0.488
O 2a 0.334 0.500 0.987
O 2a 0.374 0.500 0.488
O 2a 0.414 0.500 0.988
O 2a 0.458 0.500 0.489
O 2a 0.001 0.000 0.989
O 2a 0.041 0.000 0.489
O 2a 0.082 0.000 0.989
O 2a 0.125 0.000 0.488
O 2a 0.168 0.000 0.988
O 2a 0.209 0.000 0.494
O 2a 0.251 0.500 0.987
Ba has 12 O at 2.74–2.80 Å; Sr has 12 O at 2.67–2.76 Å; V has 6 O at 1.87–2.03 Å; Pb has 12 O at 2.67–2.80 Å.
By those neighbours, the Ba polyhedra share corners and faces with one another and form sheets; the Sr polyhedra share corners and faces with one another and form sheets; the V polyhedra share corners with one another and form a three-dimensional network; the Pb polyhedra share corners and faces with one another and form sheets. All the bonds between cations and anions together form a three-dimensional network.
Volume 11.67 Å³/atom. Energy +3.1 meV/atom above DFT's lowest, where the learned potential had 0.0 above its own lowest of these.
On the final k-mesh, 6×3×1, the largest force is 0.279 eV/Å.
It is a metal, with 0.378 states per eV and atom at the Fermi level (0.363 up and 0.015 down), whose weight in the atoms' spheres is 78% V d and 20% O p.
The net moment's size is 11.93 μB for the 60 atoms, with O -0.06 to -0.01 and V 0.83 to 1.10 in the atoms' spheres.
The relaxation and the bands in r²SCAN+rVV10 took 8635 s on 60 CPU cores (Intel(R) Xeon(R) Processor), not counting earlier runs of it.

S1632, an ordered state, has 30 atoms in the cell that was calculated.
Relaxed:
P1; a 7.409, b 8.499, c 8.530, α 92.2, β 100.1, γ 101.1
Ba 0.463 0.840 0.102
Ba 0.697 0.943 0.680
Sr 0.195 0.177 0.409
Sr 0.378 0.293 0.026
V 0.519 0.558 0.467
V 0.328 0.613 0.724
V 0.149 0.887 0.747
V 0.034 0.971 0.050
V 0.809 0.203 0.118
V 0.645 0.272 0.391
Pb 0.017 0.568 0.377
Pb 0.859 0.531 0.785
O 0.534 0.738 0.393
O 0.302 0.533 0.898
O 0.583 0.133 0.203
O 0.240 0.017 0.942
O 0.068 0.195 0.114
O 0.454 0.382 0.307
O 0.068 0.010 0.613
O 0.118 0.898 0.221
O 0.277 0.479 0.526
O 0.893 0.280 0.344
O 0.753 0.489 0.492
O 0.092 0.671 0.639
O 0.732 0.342 0.004
O 0.555 0.168 0.533
O 0.960 0.807 0.865
O 0.581 0.616 0.694
O 0.390 0.836 0.772
O 0.777 0.996 0.013
Ba has 7 O at 2.54–3.03 Å; Sr has 6 or 7 O at 2.40–2.72 Å; V has 5 O at 1.67–1.99 Å, not counting any longer bonds; Pb has 4 or 5 O at 2.30–2.69 Å; V–V contacts of 2.86–2.90 Å.
By those neighbours, the Ba polyhedra share corners and edges with one another and form chains; the Sr polyhedra share edges with one another and form isolated groups; the V polyhedra share edges with one another and form chains; the Pb polyhedra share edges with one another and form isolated groups. All the bonds between cations and anions together form a three-dimensional network.
Volume 17.25 Å³/atom. Energy +52.6 meV/atom above DFT's lowest, where the learned potential had +26.5 above its own lowest of these.
On the final k-mesh, 3×3×3, the largest force is 0.036 eV/Å.
The gap is 1.26 eV, and the smallest direct one 1.27 eV.
The valence top lies at R_2 in the up spin, and is 87% V d and 12% O p. Its inverse masses along x, y and z are 0.07, 0.04 and 0.00 per electron mass.
The conduction bottom lies at T_2 in the up spin, and is 72% V d, 14% O p and 8% Pb p. Its inverse masses along x, y and z are 0.21, 0.12 and 0.23 per electron mass.
The net moment's size is 6.00 μB for the 30 atoms, with O -0.07 to 0.01 and V 0.92 to 0.94 in the atoms' spheres.
The relaxation and the bands in r²SCAN+rVV10 took 56.03 CPU core-hours.

S1633, an ordered state, has 30 atoms in the cell that was calculated.
Relaxed:
P1; a 7.232, b 8.184, c 8.297, α 105.6, β 93.2, γ 91.3
Ba 0.811 0.021 0.233
Ba 0.083 0.876 0.635
Sr 0.754 0.520 0.287
Sr 0.443 0.693 0.922
V 0.975 0.615 0.964
V 0.231 0.596 0.249
V 0.666 0.294 0.630
V 0.896 0.246 0.926
V 0.317 0.967 0.302
V 0.575 0.924 0.576
Pb 0.423 0.174 0.961
Pb 0.117 0.387 0.581
O 0.422 0.499 0.161
O 0.873 0.406 0.797
O 0.772 0.704 0.036
O 0.372 0.797 0.407
O 0.721 0.246 0.073
O 0.442 0.989 0.127
O 0.053 0.099 0.931
O 0.518 0.095 0.470
O 0.496 0.425 0.704
O 0.033 0.454 0.082
O 0.449 0.898 0.747
O 0.116 0.652 0.805
O 0.753 0.810 0.477
O 0.157 0.764 0.145
O 0.134 0.072 0.395
O 0.731 0.115 0.729
O 0.096 0.568 0.416
O 0.805 0.325 0.465
Ba has 7 O at 2.60–3.03 Å; Sr has 7 O at 2.46–2.88 Å; V has 5 O at 1.68–2.09 Å, not counting any longer bonds; Pb has 5 O at 2.28–2.73 Å.
By those neighbours, the Ba polyhedra share edges with one another and form isolated groups; the Sr polyhedra share edges with one another and form isolated groups; the V polyhedra share corners and edges with one another and form chains; no two Pb share an anion. All the bonds between cations and anions together form a three-dimensional network.
Volume 15.73 Å³/atom. Energy +48.9 meV/atom above DFT's lowest, where the learned potential had +26.8 above its own lowest of these.
On the final k-mesh, 3×3×3, the largest force is 0.019 eV/Å.
The gap is 0.75 eV, and the smallest direct one 0.84 eV.
The valence top lies at T_2 in the up spin, and is 72% V d and 24% O p. Its inverse masses along x, y and z are 0.44, 0.30 and 0.61 per electron mass.
The conduction bottom lies at Z in the up spin, and is 79% V d and 16% O p. Its inverse masses along x, y and z are 0.21, 0.25 and 0.55 per electron mass.
The net moment's size is 6.00 μB for the 30 atoms, with O -0.07 to 0.02 and V 0.92 to 0.94 in the atoms' spheres.
The relaxation and the bands in r²SCAN+rVV10 took 56.72 CPU core-hours.

S1677, an ordered state, has 30 atoms in the cell that was calculated.
Relaxed:
P1; a 5.476, b 5.479, c 13.359, α 79.6, β 80.8, γ 90.0
Ba 0.503 0.952 0.989
Ba 0.370 0.368 0.196
Sr 0.239 0.255 0.495
Sr 0.744 0.750 0.495
V 0.979 0.504 0.969
V 0.302 0.814 0.356
V 0.798 0.319 0.348
V 0.682 0.558 0.764
V 0.668 0.163 0.654
V 0.189 0.688 0.645
Pb 0.104 0.114 0.794
Pb 0.907 0.865 0.203
O 0.328 0.862 0.202
O 0.864 0.409 0.215
O 0.481 0.494 0.661
O 0.489 0.674 0.848
O 0.981 0.389 0.654
O 0.364 0.987 0.659
O 0.731 0.232 0.516
O 0.241 0.762 0.510
O 0.693 0.387 0.019
O 0.538 0.557 0.364
O 0.007 0.784 0.008
O 0.182 0.301 0.015
O 0.995 0.558 0.830
O 0.638 0.198 0.797
O 0.048 0.068 0.358
O 0.858 0.856 0.671
O 0.550 0.063 0.354
O 0.037 0.568 0.366
Ba has 7 or 10 O at 2.63–3.05 Å; Sr has 10 O at 2.50–2.82 Å; V has 4 to 6 O at 1.63–2.17 Å, not counting any longer bonds; Pb has 4 or 5 O at 2.30–2.72 Å; V–V contacts of 2.84 Å.
By those neighbours, the Ba polyhedra share corners and faces with one another and form sheets; the Sr polyhedra share corners and faces with one another and form sheets; the V polyhedra share corners and edges with one another and form sheets; no two Pb share an anion. All the bonds between cations and anions together form a three-dimensional network.
Volume 12.96 Å³/atom. Energy +37.9 meV/atom above DFT's lowest, where the learned potential had +31.4 above its own lowest of these.
On the final k-mesh, 6×6×3, the largest force is 0.069 eV/Å.
It is a metal, with 0.116 states per eV and atom at the Fermi level (0.116 up and 0.000 down), whose weight in the atoms' spheres is 79% V d and 18% O p.
The net moment's size is 6.00 μB for the 30 atoms, with O -0.09 to 0.03 and V 0.02 to 1.32 in the atoms' spheres.
The relaxation and the bands in r²SCAN+rVV10 took 85.78 CPU core-hours.

S878, an ordered state of polymorph F1, has 30 atoms in the cell that was calculated.
Its relaxation, from the learned potential's structure, with the volume in Å³/atom, the pressure in GPa, the largest force in eV/Å and the energy in meV/atom above the last step's:
11.747 +1.12 0.387 +4.02
11.765 +0.09 0.146 +2.43
11.748 -0.34 0.180 +1.71
11.635 +0.31 0.789 +2.53
11.692 -0.57 0.264 -0.34
11.517 +3.58 1.502 +14.37
11.681 -0.56 0.154 -1.02
11.620 +0.29 0.256 -1.30
11.640 -0.06 0.119 -1.89
11.626 +0.12 0.110 -1.99
11.628 +0.10 0.065 -2.05
11.635 +0.21 0.032 -2.09
11.649 -0.23 0.025 -2.08
11.641 -0.08 0.018 -2.09
11.641 -0.05 0.155 +0.09
11.641 -0.02 0.147 +0.30
11.630 +0.16 0.167 +0.72
11.636 -0.04 0.079 +0.05
11.633 -0.05 0.043 +0.03
11.631 +0.03 0.019 0.00
Relaxed:
P-1; a 5.483, b 8.655, c 8.664, α 66.4, β 71.6, γ 71.6
Ba 1g 0.000 0.500 0.500
Ba 1d 0.500 0.000 0.000
Sr 2i 0.668 0.498 0.167
V 2i 0.084 0.750 0.083
V 2i 0.582 0.252 0.585
V 2i 0.750 0.746 0.754
Pb 2i 0.828 0.004 0.340
O 2i 0.085 0.750 0.586
O 2i 0.582 0.255 0.082
O 2i 0.081 0.255 0.082
O 2i 0.579 0.749 0.586
O 2i 0.831 0.501 0.837
O 1a 0.000 0.000 0.000
O 2i 0.750 0.747 0.249
O 2i 0.746 0.253 0.750
O 1h 0.500 0.500 0.500
O 2i 0.668 0.999 0.664
Ba has 12 O at 2.73–2.77 Å; Sr has 12 O at 2.69–2.75 Å; V has 6 O at 1.90–1.96 Å; Pb has 12 O at 2.65–2.82 Å.
By those neighbours, the Ba polyhedra share corners with one another and form sheets; the Sr polyhedra share corners and faces with one another and form sheets; the V polyhedra share corners with one another and form a three-dimensional network; the Pb polyhedra share corners and faces with one another and form sheets. All the bonds between cations and anions together form a three-dimensional network.

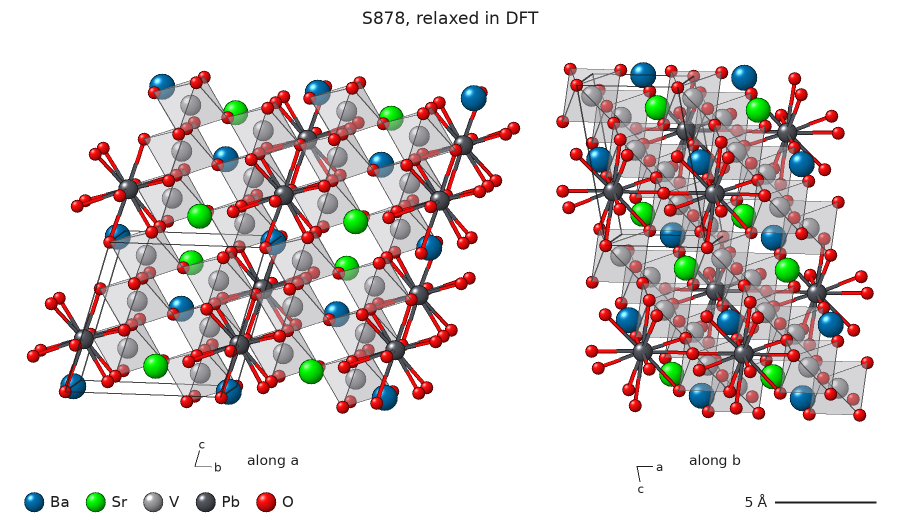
S878, relaxed in DFT, seen along a (left) and along b (right), with its conventional cell outlined. Polyhedra are drawn round V, and the bonds of Ba and Sr are left out.

Volume 11.63 Å³/atom. Energy +3.0 meV/atom above DFT's lowest, where the learned potential had +3.7 above its own lowest of these.
On the final k-mesh, 7×5×5, the largest force is 0.025 eV/Å.
It is a metal, with 0.297 states per eV and atom at the Fermi level (0.294 up and 0.003 down), whose weight in the atoms' spheres is 78% V d and 20% O p.
The net moment's size is 6.00 μB for the 30 atoms, with V 0.93 to 1.00 in the atoms' spheres.
The relaxation and the bands in r²SCAN+rVV10 took 133.53 CPU core-hours.
The bands nearest the Fermi level, in eV from it, for the up spin:
Γ: -1.46 -1.45 -1.44 -1.40 0.04 0.11 0.20 0.28
X: -0.71 -0.67 -0.31 -0.28 0.06 0.13 0.14 0.19
Y: -0.82 -0.70 -0.64 -0.63 -0.55 -0.52 -0.44 -0.39
Z: -1.45 -1.41 -0.36 -0.34 -0.26 -0.25 0.06 0.10
R: -0.71 -0.68 -0.31 -0.28 0.07 0.14 0.14 0.19
T: -0.55 -0.55 -0.52 -0.52 -0.49 -0.40 -0.39 -0.36
U: -1.40 -0.48 -0.47 0.10 0.14 0.14 0.18 0.19
V: -1.40 -0.48 -0.47 0.10 0.14 0.15 0.19 0.20
0.5 of the way from Γ to X: -1.18 -0.76 -0.71 -0.69 -0.32 -0.22 0.04 0.34
0.5 of the way from Y to Γ: -1.20 -1.17 -1.08 -1.05 -0.26 -0.19 -0.03 0.13
0.5 of the way from Γ to Z: -1.45 -1.41 -1.01 -1.01 0.05 0.12 0.16 0.25
0.5 of the way from R to Γ: -1.18 -0.76 -0.71 -0.69 -0.32 -0.23 0.05 0.34
0.5 of the way from Γ to T: -1.08 -1.08 -1.06 -1.05 -0.06 0.02 0.05 0.08
0.5 of the way from U to Γ: -1.06 -0.73 -0.71 -0.69 -0.65 -0.06 0.20 0.34
0.5 of the way from Γ to V: -1.06 -0.74 -0.71 -0.69 -0.64 -0.06 0.20 0.33
The bands nearest the Fermi level, in eV from it, for the down spin:
Γ: -2.42 -2.40 -2.39 -2.33 0.25 0.25 0.25 0.34
X: -2.40 -2.37 -2.27 -1.98 0.84 0.87 1.19 1.24
Y: -2.58 -2.33 -2.10 -2.05 0.76 0.82 0.83 0.92
Z: -2.44 -2.34 -2.32 -2.29 0.27 0.32 1.12 1.13
R: -2.40 -2.36 -2.27 -1.99 0.84 0.87 1.19 1.24
T: -2.09 -2.07 -2.07 -2.06 1.00 1.00 1.04 1.05
U: -2.44 -2.31 -2.16 -2.08 0.33 1.02 1.10 1.63
V: -2.44 -2.30 -2.16 -2.08 0.33 1.02 1.10 1.63
0.5 of the way from Γ to X: -2.53 -2.35 -2.25 -2.20 0.44 0.76 0.82 0.88
0.5 of the way from Y to Γ: -2.47 -2.41 -2.21 -2.17 0.41 0.44 0.51 0.58
0.5 of the way from Γ to Z: -2.45 -2.44 -2.39 -2.27 0.26 0.33 0.55 0.55
0.5 of the way from R to Γ: -2.53 -2.35 -2.25 -2.20 0.44 0.77 0.82 0.88
0.5 of the way from Γ to T: -2.24 -2.24 -2.20 -2.15 0.49 0.52 0.53 0.58
0.5 of the way from U to Γ: -2.56 -2.32 -2.24 -2.20 0.52 0.81 0.82 0.88
0.5 of the way from Γ to V: -2.56 -2.31 -2.24 -2.20 0.52 0.81 0.82 0.88
The density of states per eV and atom, smeared by 0.1 eV, against the energy in eV from the Fermi level. An orbital's share counts only what lies in the atoms' spheres. Energies with no states are left out. Columns: total, O p, V d, Pb p, up, down.
-7.2: 0.02 0.01 0.00 0.00 0.02 0.00
-7.0: 0.17 0.10 0.01 0.00 0.12 0.05
-6.8: 0.50 0.28 0.06 0.00 0.30 0.20
-6.6: 0.66 0.35 0.10 0.00 0.34 0.32
-6.4: 0.80 0.41 0.14 0.01 0.43 0.36
-6.2: 0.83 0.43 0.14 0.01 0.40 0.43
-6.0: 0.80 0.42 0.11 0.01 0.39 0.41
-5.8: 0.79 0.42 0.10 0.01 0.39 0.40
-5.6: 0.79 0.42 0.09 0.01 0.40 0.39
-5.4: 0.87 0.48 0.09 0.01 0.44 0.43
-5.2: 1.00 0.56 0.08 0.00 0.50 0.50
-5.0: 0.84 0.47 0.07 0.00 0.41 0.43
-4.8: 0.63 0.34 0.06 0.00 0.32 0.31
-4.6: 0.61 0.33 0.07 0.00 0.31 0.31
-4.4: 0.57 0.31 0.06 0.00 0.27 0.30
-4.2: 0.53 0.30 0.05 0.00 0.24 0.29
-4.0: 0.47 0.28 0.04 0.00 0.19 0.28
-3.8: 0.48 0.29 0.03 0.00 0.23 0.25
-3.6: 0.61 0.39 0.03 0.00 0.30 0.32
-3.4: 0.83 0.54 0.04 0.01 0.40 0.43
-3.2: 1.02 0.69 0.04 0.00 0.49 0.52
-3.0: 1.06 0.74 0.04 0.00 0.52 0.54
-2.8: 0.94 0.67 0.03 0.00 0.47 0.48
-2.6: 0.68 0.49 0.01 0.00 0.34 0.34
-2.4: 0.69 0.49 0.01 0.00 0.34 0.34
-2.2: 0.57 0.41 0.01 0.00 0.28 0.28
-2.0: 0.22 0.16 0.00 0.00 0.13 0.09
-1.8: 0.01 0.01 0.00 0.00 0.01 0.00
-1.4: 0.03 0.00 0.02 0.00 0.03 0.00
-1.2: 0.08 0.01 0.06 0.00 0.08 0.00
-1.0: 0.09 0.01 0.06 0.00 0.09 0.00
-0.8: 0.12 0.02 0.08 0.00 0.12 0.00
-0.6: 0.15 0.02 0.10 0.00 0.15 0.00
-0.4: 0.17 0.03 0.12 0.00 0.17 0.00
-0.2: 0.23 0.04 0.15 0.00 0.23 0.00
0.0: 0.28 0.05 0.19 0.00 0.28 0.00
0.2: 0.43 0.07 0.30 0.00 0.41 0.02
0.4: 0.73 0.12 0.52 0.00 0.64 0.09
0.6: 0.59 0.09 0.42 0.00 0.47 0.11
0.8: 0.42 0.06 0.30 0.00 0.27 0.15
1.0: 0.21 0.02 0.15 0.00 0.05 0.16
1.2: 0.22 0.02 0.16 0.00 0.01 0.21
1.4: 0.31 0.03 0.23 0.00 0.05 0.26
1.6: 0.43 0.04 0.33 0.00 0.10 0.33
1.8: 0.60 0.07 0.45 0.00 0.08 0.52
2.0: 0.72 0.08 0.54 0.00 0.10 0.62
2.2: 0.63 0.06 0.49 0.00 0.16 0.46
2.4: 0.40 0.04 0.31 0.00 0.11 0.29
2.6: 0.22 0.02 0.17 0.00 0.07 0.15
2.8: 0.25 0.03 0.19 0.00 0.09 0.16
3.0: 0.19 0.02 0.14 0.00 0.09 0.10
3.2: 0.17 0.02 0.12 0.00 0.08 0.08
3.4: 0.22 0.03 0.14 0.01 0.10 0.12
3.6: 0.29 0.05 0.13 0.04 0.14 0.15
3.8: 0.32 0.05 0.13 0.05 0.17 0.14
4.0: 0.35 0.06 0.13 0.06 0.19 0.16
4.2: 0.42 0.08 0.14 0.09 0.21 0.22
4.4: 0.39 0.08 0.15 0.07 0.18 0.21
4.6: 0.49 0.09 0.14 0.11 0.25 0.24
4.8: 0.57 0.11 0.13 0.14 0.28 0.29
5.0: 0.43 0.09 0.12 0.08 0.20 0.23
5.2: 0.40 0.09 0.14 0.06 0.20 0.20
5.4: 0.27 0.06 0.10 0.03 0.14 0.14
5.6: 0.27 0.05 0.09 0.02 0.10 0.17
5.8: 0.21 0.04 0.06 0.01 0.07 0.15
6.0: 0.19 0.03 0.03 0.01 0.07 0.12

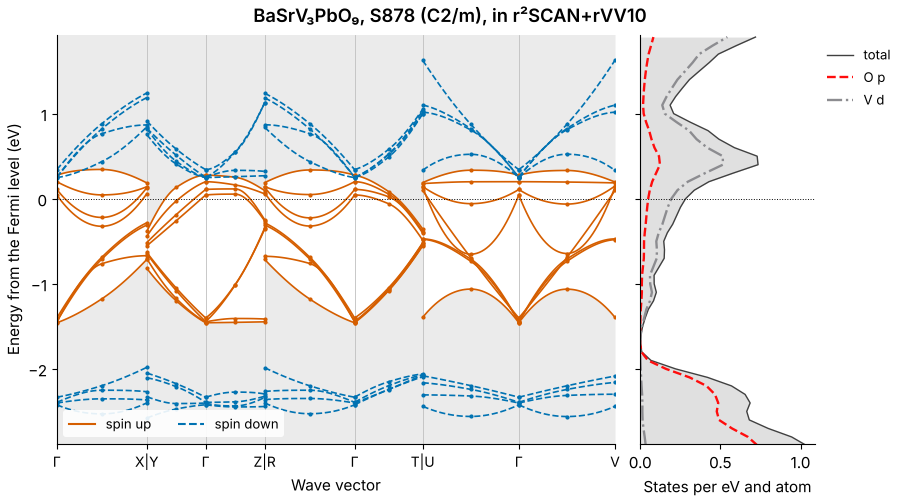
Bands and density of states of S878, in its cell of 30 atoms. It is a metal. Dots are calculated levels and lines join them in order of energy; only 8 bands round the Fermi level were kept for each spin, and any others lie in the grey areas.
